# Inelastic neutron scattering: Ca3Cr2Ga2O3F18, polymorph S28

The nominal charges in Ca3Cr2Ga2O3F18 are Ca +2, Cr +6, Ga +3, O -2 and F -1.

The phonons here are calculated in the learned interatomic potential that was used for the structure search.

A neutron that creates a phonon loses that phonon's energy, so the scattering at each momentum transfer Q maps the spectrum. For one mode of angular frequency ω and eigenvector e, the strength is |Σ b·exp(−Q·U·Q/2)·(Q·e)/√m|²·(n + 1)·ħ/(2ω). Σ runs over the primitive cell's N atoms, b is the natural element's coherent scattering length in pymatgen's table, U the atom's mean square displacement, m its mass and n the mode's occupation. The dynamical matrix is taken at Q with the atoms' positions in its phases, so e already holds the phase factor through which the atoms interfere. S(Q, E) is the sum of the strengths in an energy bin, averaged over the directions of Q, and divided by N and by the bin's width. Modes under 0.1 THz are left out.

## Polymorph S28

The phonons are the learned potential's, from a supercell of 3164 atoms. In each of 40 shells of Q, 0.25 1/Å thick, 100 vectors were drawn at random. The table gives S(Q, E) in thousandths of fm² per meV and atom, averaged over ranges of Q in 1/Å. Empty rows are skipped. Below the optical modes the scattering comes from few of the vectors, and is the least sure. Warming fills the low modes, but its thermal factor also weakens every one-phonon line, so the warm spectrum can lie under the cold one at high energies.

| Energy (meV) | 20 K, Q 0 to 2 | 20 K, Q 2 to 4 | 20 K, Q 4 to 6 | 20 K, Q 6 to 8 | 20 K, Q 8 to 10 | 300 K, Q 2 to 10 |
| --- | --- | --- | --- | --- | --- | --- |
| 0.0 to 2.6 | 0.2 | 4.7 | 6.6 | 17.7 | 34.3 | 85.5 |
| 2.6 to 5.2 | 1.1 | 17.4 | 36.5 | 70.6 | 82.6 | 179.9 |
| 5.2 to 7.8 | 2.6 | 36.8 | 89.2 | 163.4 | 206.3 | 280.5 |
| 7.8 to 10.4 | 3.9 | 48.3 | 123.9 | 205.6 | 262.6 | 234.4 |
| 10.4 to 13.0 | 6.8 | 61.6 | 162.8 | 269.7 | 325.6 | 233.7 |
| 13.0 to 15.6 | 3.3 | 36.1 | 89.5 | 148.8 | 203.2 | 143.1 |
| 15.6 to 18.1 | 2.6 | 33.9 | 80.6 | 138.0 | 187.4 | 122.3 |
| 18.1 to 20.7 | 2.5 | 28.2 | 67.5 | 115.1 | 165.0 | 95.8 |
| 20.7 to 23.3 | 2.5 | 25.0 | 61.3 | 106.8 | 154.2 | 83.9 |
| 23.3 to 25.9 | 2.5 | 20.1 | 48.5 | 89.5 | 119.7 | 63.6 |
| 25.9 to 28.5 | 2.1 | 16.3 | 42.2 | 73.9 | 106.8 | 51.9 |
| 28.5 to 31.1 | 1.8 | 13.1 | 33.7 | 58.8 | 88.8 | 39.9 |
| 31.1 to 33.7 | 2.1 | 14.2 | 36.1 | 65.5 | 93.2 | 41.6 |
| 33.7 to 36.3 | 2.1 | 12.1 | 31.4 | 58.5 | 81.3 | 35.7 |
| 36.3 to 38.9 | 2.5 | 11.6 | 29.2 | 52.6 | 76.4 | 31.2 |
| 38.9 to 41.5 | 2.9 | 11.7 | 30.7 | 56.1 | 81.2 | 32.4 |
| 41.5 to 44.1 | 1.4 | 6.4 | 17.6 | 31.4 | 44.7 | 18.6 |
| 44.1 to 46.7 | 1.5 | 7.6 | 21.5 | 37.8 | 56.2 | 22.7 |
| 46.7 to 49.2 | 1.2 | 6.2 | 16.8 | 29.6 | 43.1 | 17.7 |
| 49.2 to 51.8 | 1.1 | 4.7 | 12.9 | 22.5 | 33.5 | 12.6 |
| 54.4 to 57.0 | 0.2 | 2.3 | 6.2 | 10.9 | 16.3 | 6.7 |
| 57.0 to 59.6 | 0.2 | 2.0 | 5.3 | 8.4 | 12.8 | 5.0 |
| 59.6 to 62.2 | 0.4 | 3.3 | 8.4 | 14.6 | 22.8 | 8.6 |
| 62.2 to 64.8 | 0.4 | 1.9 | 5.2 | 8.3 | 14.1 | 5.3 |
| 64.8 to 67.4 | 0.6 | 2.7 | 7.8 | 12.4 | 20.5 | 7.6 |
| 67.4 to 70.0 | 0.4 | 2.3 | 6.2 | 10.2 | 16.4 | 5.7 |
| 70.0 to 72.6 | 0.5 | 2.7 | 6.6 | 11.2 | 18.6 | 6.5 |
| 72.6 to 75.2 | 0.5 | 1.9 | 5.2 | 9.1 | 13.2 | 4.8 |
| 75.2 to 77.8 | 0.9 | 3.2 | 8.2 | 15.8 | 23.5 | 8.4 |
| 77.8 to 80.3 | 0.2 | 0.6 | 1.7 | 2.9 | 4.3 | 1.5 |
| 80.3 to 82.9 | 0.8 | 2.8 | 7.3 | 12.6 | 20.7 | 6.7 |
| 82.9 to 85.5 | 0.3 | 1.3 | 3.0 | 5.9 | 8.8 | 2.9 |
| 85.5 to 88.1 | 0.2 | 1.2 | 2.9 | 5.1 | 6.8 | 2.5 |
| 88.1 to 90.7 | 0.0 | 0.0 | 0.1 | 0.2 | 0.3 | 0.1 |
| 127.0 to 129.6 | 0.2 | 1.3 | 2.5 | 5.2 | 7.1 | 2.2 |
| 197.0 to 199.6 | 0.1 | 1.4 | 1.9 | 2.6 | 4.7 | 0.7 |

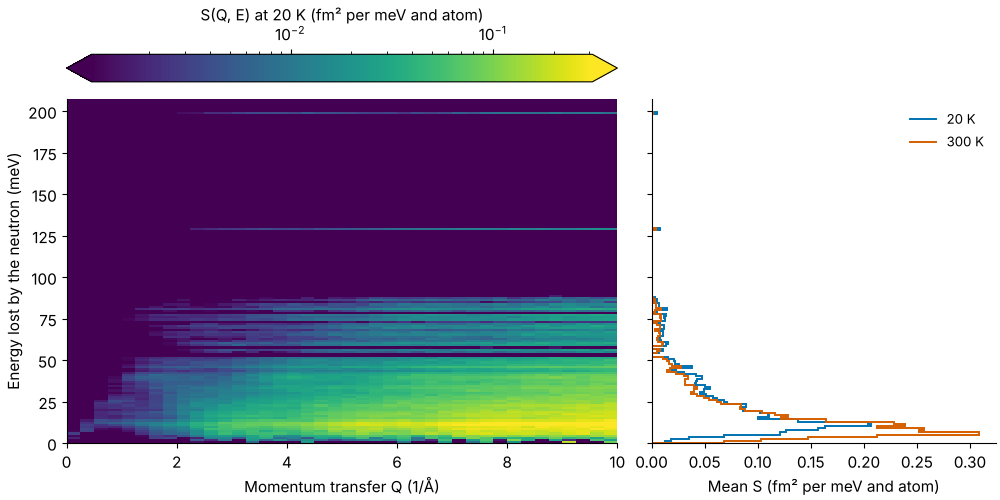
The coherent one-phonon scattering by a powder of S28 at 20 K (left, on a logarithmic scale), and its mean over Q from 2 to 10 1/Å at two temperatures (right). The speckle comes from sampling 100 vectors in each shell of Q.

These are the peaks of the mean spectrum at 20 K. A peak is a bin, 1.30 meV wide, that stands over three combined standard errors above the dip between it and any higher one. The search starts after the first bin that lies wholly above 0.1 THz, and at most the ten highest are listed.

| Energy (meV) | THz | S (fm² per meV and atom) | Standard error of S over ten batches of directions |
| --- | --- | --- | --- |
| 11.0 | 2.66 | 0.2064 | ±0.0032 |
| 16.2 | 3.92 | 0.1107 | ±0.0017 |
| 33.0 | 7.99 | 0.0547 | ±0.0008 |
| 39.5 | 9.56 | 0.0476 | ±0.0008 |
| 46.0 | 11.12 | 0.0381 | ±0.0006 |
| 60.3 | 14.57 | 0.0157 | ±0.0006 |
| 69.3 | 16.76 | 0.0118 | ±0.0003 |
| 74.5 | 18.02 | 0.0130 | ±0.0002 |
| 77.1 | 18.64 | 0.0139 | ±0.0003 |
| 81.0 | 19.58 | 0.0147 | ±0.0003 |

## Limits

As a test, six supercells were drawn from the harmonic phonons' own distribution of displacements, with zero-point motion. This is the rms force that the harmonic constants miss in them, as a share of the whole, at the first of 100, 300 and 600 K where it passes 40%. The test's supercell is smaller than the phonons', and has harmonic constants of its own. A large share need not shift an element's mean frequency much.

| T (K) | All atoms of S28 | O | F | Ca | Cr | Ga |
| --- | --- | --- | --- | --- | --- | --- |
| 100 | 53% | 77% | 18% | 21% | 18% | 21% |

The bars cover the sampling alone. Incoherent scattering, absorption, scattering by several phonons and the modes' widths are left out, as is which Q and E an instrument can reach. In S28 53% of the rms force at 100 K isn't harmonic, so its values at that temperature and above are rough. No separate long-range electric term is added to the phonons, so the splitting of longitudinal from transverse optical modes is missing at Γ and rough near it. The potential has no spins, and magnetic scattering is left out.
